# The melt: density, structure, diffusion and viscosity: Ca3Sc2Cr2S3F18, polymorph F1

The nominal charges in Ca3Sc2Cr2S3F18 are Ca +2, Sc +3, Cr +6, S -2 and F -1.

Classical molecular dynamics of the melt in a learned interatomic potential, with diffusion from mean squared displacements and viscosity from the Green–Kubo relation. A melt has no memory of a polymorph, so this holds for the composition. The box holds 448 atoms for 82 ps, so the melt cannot part into two liquids or lose a gas as a real one might, and diffusion in so small a box is somewhat too slow. The nuclei are classical, and the potential has no explicit electrons.

A box of 448 atoms was melted at 1840 K and drawn out into a cube. Copies were run at 1.05, 1.2 and 1.35 times 1200 K, a working value that was set from the runs on polymorph F1 and is not a melting point. Each settled for 12 ps and was measured for 20 ps at zero pressure, and then ran for 50 ps at its mean volume with a weak thermostat. The time step was 2 fs.

A run is left out if it swelled to over 2.5 times the volume of the crystal at rest, as when something boils off, or if its volume drifted steadily by over 6% from the first three tenths of the measured stretch to the last three. So is any run hotter than one that swelled.

| T (K) | Volume over the crystal's | Drift (%) | Kept |
| --- | --- | --- | --- |
| 1260 | 1.20 ± 0.01 | -0.4 | yes |
| 1440 | 1.26 ± 0.01 | -2.1 | yes |
| 1620 | 1.29 ± 0.01 | -1.0 | yes |

## Density and heat capacity

The enthalpy is measured from the crystal at rest, whose volume is 14.57 Å³ per atom. Errors are from five blocks, and are doubled, since a melt's blocks are correlated. The density is 1.66054 × 26.867/V, where 26.867 is the mean atomic mass.

| T set (K) | T found (K) | Enthalpy (meV/atom) | V (Å³/atom) | Density (g/cm³) |
| --- | --- | --- | --- | --- |
| 1260 | 1262 | 428.2 ± 4.5 | 17.53 ± 0.08 | 2.546 ± 0.011 |
| 1440 | 1453 | 499.9 ± 7.1 | 18.36 ± 0.16 | 2.430 ± 0.021 |
| 1620 | 1636 | 568.8 ± 8.6 | 18.83 ± 0.18 | 2.370 ± 0.023 |

A melt that is still settling, or boiling, shows a drift. These are successive tenths of each measured stretch, as the enthalpy and V.

| Tenth | 1260 K | 1440 K | 1620 K |
| --- | --- | --- | --- |
| 1 | 430.2, 17.32 | 501.0, 18.48 | 584.2, 18.64 |
| 2 | 419.9, 17.63 | 509.6, 18.60 | 571.9, 18.89 |
| 3 | 433.1, 17.71 | 506.4, 18.69 | 568.9, 19.27 |
| 4 | 439.0, 17.64 | 497.9, 18.28 | 577.0, 19.04 |
| 5 | 432.0, 17.52 | 499.2, 18.42 | 573.1, 18.86 |
| 6 | 428.9, 17.50 | 502.7, 18.19 | 572.0, 18.73 |
| 7 | 427.8, 17.48 | 498.1, 18.28 | 566.1, 18.61 |
| 8 | 421.4, 17.44 | 511.3, 18.44 | 569.3, 18.59 |
| 9 | 425.9, 17.47 | 494.6, 18.20 | 554.8, 18.72 |
| 10 | 423.6, 17.55 | 477.7, 17.99 | 551.2, 18.94 |

A straight line's slope is Σ (T − T̄) y / Σ (T − T̄)², with the temperatures found, and its error is from the points' errors or their scatter, whichever is larger. With y = ln V the expansion is 13.42/69949 = 192 ± 30 × 10⁻⁶/K, and with y the enthalpy the heat capacity is 26309/69949 = 0.3761 meV/K per atom, or 4.36 ± 0.30 k.

## Structure

g(r) is the density of one element's atoms at a distance r from another's, over their mean density. It was gathered in steps of 0.05 Å, and is printed in steps of 0.1 Å from the first that isn't empty.

At 1260 K:

| r (Å) | F–F | F–S | F–Ca | F–Sc | F–Cr | S–S | S–Ca | S–Sc | S–Cr | Ca–Ca | Ca–Sc | Ca–Cr | Sc–Sc | Sc–Cr | Cr–Cr |
| --- | --- | --- | --- | --- | --- | --- | --- | --- | --- | --- | --- | --- | --- | --- | --- |
| 1.55 | 0 | 0.01 | 0 | 0 | 0 | 0 | 0 | 0 | 0 | 0 | 0 | 0 | 0 | 0 | 0 |
| 1.65 | 0 | 0.03 | 0 | 0.01 | 0.26 | 0 | 0 | 0 | 0 | 0 | 0 | 0 | 0 | 0 | 0 |
| 1.75 | 0 | 0.01 | 0 | 0.51 | 3.58 | 0.11 | 0 | 0 | 0 | 0 | 0 | 0 | 0 | 0 | 0 |
| 1.85 | 0 | 0.01 | 0.02 | 3.84 | 10.68 | 3.59 | 0 | 0 | 0 | 0 | 0 | 0 | 0 | 0 | 0 |
| 1.95 | 0 | 0 | 0.45 | 8.12 | 10.54 | 13.35 | 0 | 0 | 0 | 0 | 0 | 0 | 0 | 0 | 0 |
| 2.05 | 0.01 | 0 | 1.95 | 8.12 | 5.44 | 19.32 | 0 | 0 | 0.01 | 0 | 0 | 0 | 0 | 0 | 0 |
| 2.15 | 0.08 | 0 | 4.10 | 4.94 | 2.04 | 13.44 | 0 | 0 | 0.03 | 0 | 0 | 0 | 0 | 0 | 0 |
| 2.25 | 0.35 | 0.01 | 4.69 | 2.56 | 0.74 | 5.61 | 0 | 0 | 0.12 | 0 | 0 | 0 | 0 | 0 | 0 |
| 2.35 | 0.91 | 0.02 | 4.02 | 1.25 | 0.29 | 1.88 | 0 | 0 | 0.14 | 0 | 0 | 0 | 0 | 0 | 0 |
| 2.45 | 1.64 | 0.05 | 2.92 | 0.67 | 0.15 | 0.67 | 0 | 0 | 0.14 | 0 | 0 | 0 | 0 | 0 | 0.03 |
| 2.55 | 2.30 | 0.09 | 1.98 | 0.38 | 0.08 | 0.29 | 0.01 | 0.01 | 0.12 | 0 | 0 | 0 | 0 | 0 | 0.09 |
| 2.65 | 2.59 | 0.16 | 1.41 | 0.26 | 0.05 | 0.24 | 0.02 | 0.01 | 0.09 | 0 | 0 | 0 | 0 | 0.01 | 0.15 |
| 2.75 | 2.59 | 0.24 | 1.02 | 0.18 | 0.04 | 0.46 | 0.06 | 0.03 | 0.06 | 0 | 0 | 0 | 0 | 0.01 | 0.44 |
| 2.85 | 2.37 | 0.31 | 0.85 | 0.19 | 0.05 | 1.02 | 0.12 | 0.02 | 0.05 | 0 | 0 | 0.06 | 0.02 | 0.08 | 0.54 |
| 2.95 | 2.00 | 0.37 | 0.65 | 0.20 | 0.09 | 1.80 | 0.18 | 0.05 | 0.05 | 0 | 0.01 | 0.39 | 0.04 | 0.18 | 1.18 |
| 3.05 | 1.68 | 0.46 | 0.60 | 0.25 | 0.14 | 3.51 | 0.21 | 0.07 | 0.04 | 0.03 | 0.15 | 0.72 | 0.15 | 0.49 | 1.45 |
| 3.15 | 1.38 | 0.49 | 0.56 | 0.29 | 0.21 | 4.96 | 0.26 | 0.06 | 0.09 | 0.08 | 0.31 | 1.32 | 0.46 | 0.75 | 1.33 |
| 3.25 | 1.15 | 0.49 | 0.55 | 0.35 | 0.33 | 5.61 | 0.31 | 0.06 | 0.08 | 0.23 | 0.78 | 2.02 | 0.70 | 0.99 | 0.89 |
| 3.35 | 0.97 | 0.53 | 0.59 | 0.43 | 0.45 | 5.05 | 0.31 | 0.12 | 0.11 | 0.40 | 1.42 | 2.72 | 1.11 | 1.00 | 0.84 |
| 3.45 | 0.90 | 0.50 | 0.63 | 0.55 | 0.60 | 3.94 | 0.32 | 0.13 | 0.19 | 0.80 | 1.95 | 2.73 | 1.52 | 1.35 | 1.08 |
| 3.55 | 0.84 | 0.55 | 0.64 | 0.67 | 0.75 | 3.08 | 0.33 | 0.19 | 0.23 | 1.11 | 2.32 | 2.86 | 1.43 | 1.81 | 1.70 |
| 3.65 | 0.88 | 0.54 | 0.72 | 0.81 | 0.94 | 2.56 | 0.40 | 0.22 | 0.29 | 1.37 | 2.84 | 2.87 | 1.93 | 2.71 | 2.10 |
| 3.75 | 1.00 | 0.54 | 0.77 | 0.95 | 1.03 | 2.21 | 0.47 | 0.39 | 0.42 | 1.89 | 2.96 | 3.10 | 2.28 | 3.27 | 1.99 |
| 3.85 | 1.04 | 0.56 | 0.86 | 1.06 | 1.13 | 2.12 | 0.41 | 0.38 | 0.43 | 2.11 | 3.16 | 3.01 | 2.65 | 3.31 | 1.33 |
| 3.95 | 1.00 | 0.55 | 0.95 | 1.16 | 1.24 | 1.95 | 0.47 | 0.48 | 0.53 | 2.25 | 3.18 | 2.80 | 2.91 | 2.43 | 0.90 |
| 4.05 | 0.95 | 0.54 | 1.02 | 1.24 | 1.29 | 2.00 | 0.54 | 0.57 | 0.68 | 2.10 | 2.99 | 2.42 | 2.16 | 1.72 | 0.39 |
| 4.15 | 0.89 | 0.58 | 1.10 | 1.34 | 1.37 | 1.98 | 0.57 | 0.53 | 0.66 | 1.98 | 2.53 | 1.86 | 1.78 | 1.00 | 0.23 |
| 4.25 | 0.85 | 0.58 | 1.18 | 1.37 | 1.43 | 1.96 | 0.65 | 0.67 | 0.81 | 1.84 | 1.86 | 1.39 | 1.06 | 0.67 | 0.21 |
| 4.35 | 0.87 | 0.60 | 1.26 | 1.44 | 1.46 | 1.90 | 0.69 | 0.71 | 0.84 | 1.61 | 1.47 | 0.98 | 0.62 | 0.49 | 0.14 |
| 4.45 | 0.88 | 0.62 | 1.35 | 1.45 | 1.51 | 1.94 | 0.73 | 0.72 | 0.83 | 1.39 | 1.10 | 0.76 | 0.56 | 0.40 | 0.16 |
| 4.55 | 0.92 | 0.65 | 1.41 | 1.51 | 1.48 | 1.91 | 0.70 | 0.84 | 0.91 | 1.20 | 0.85 | 0.70 | 0.49 | 0.44 | 0.19 |
| 4.65 | 0.95 | 0.69 | 1.45 | 1.47 | 1.35 | 1.96 | 0.76 | 0.88 | 0.87 | 1.09 | 0.76 | 0.58 | 0.50 | 0.51 | 0.40 |
| 4.75 | 1.00 | 0.71 | 1.47 | 1.36 | 1.25 | 1.90 | 0.73 | 0.82 | 0.98 | 0.99 | 0.71 | 0.52 | 0.53 | 0.59 | 0.42 |
| 4.85 | 1.06 | 0.75 | 1.47 | 1.28 | 1.10 | 1.90 | 0.72 | 0.85 | 0.95 | 0.91 | 0.68 | 0.56 | 0.57 | 0.71 | 0.55 |
| 4.95 | 1.09 | 0.76 | 1.43 | 1.16 | 1.01 | 1.96 | 0.77 | 0.82 | 0.88 | 0.88 | 0.69 | 0.56 | 0.71 | 0.80 | 0.85 |
| 5.05 | 1.13 | 0.79 | 1.33 | 1.07 | 0.97 | 1.73 | 0.75 | 0.80 | 0.97 | 0.77 | 0.74 | 0.65 | 0.72 | 0.87 | 0.91 |
| 5.15 | 1.17 | 0.80 | 1.22 | 0.97 | 0.90 | 1.70 | 0.75 | 0.85 | 0.89 | 0.78 | 0.68 | 0.63 | 0.88 | 0.99 | 1.07 |
| 5.25 | 1.19 | 0.81 | 1.14 | 0.95 | 0.91 | 1.65 | 0.76 | 0.85 | 0.97 | 0.75 | 0.74 | 0.63 | 0.85 | 1.13 | 1.09 |
| 5.35 | 1.18 | 0.87 | 1.09 | 0.93 | 0.93 | 1.67 | 0.74 | 0.85 | 0.86 | 0.76 | 0.76 | 0.68 | 0.89 | 1.07 | 1.22 |
| 5.45 | 1.16 | 0.84 | 1.03 | 0.95 | 0.93 | 1.57 | 0.73 | 0.90 | 0.92 | 0.80 | 0.83 | 0.72 | 0.85 | 1.13 | 1.29 |
| 5.55 | 1.14 | 0.89 | 1.00 | 0.97 | 0.96 | 1.62 | 0.73 | 0.87 | 0.88 | 0.83 | 0.85 | 0.80 | 0.99 | 1.13 | 1.20 |
| 5.65 | 1.12 | 0.88 | 0.99 | 1.00 | 0.98 | 1.54 | 0.75 | 0.86 | 0.92 | 0.83 | 0.87 | 0.88 | 0.98 | 1.26 | 1.22 |
| 5.75 | 1.09 | 0.89 | 0.98 | 1.01 | 0.99 | 1.47 | 0.76 | 0.87 | 0.92 | 0.84 | 0.97 | 0.96 | 0.92 | 1.12 | 1.24 |
| 5.85 | 1.07 | 0.92 | 1.00 | 1.00 | 0.99 | 1.45 | 0.78 | 0.95 | 0.95 | 0.89 | 0.96 | 0.96 | 1.01 | 1.21 | 1.25 |
| 5.95 | 1.05 | 0.94 | 0.96 | 0.99 | 0.97 | 1.36 | 0.83 | 0.83 | 0.95 | 0.96 | 0.96 | 1.04 | 0.97 | 1.19 | 1.35 |

At 1440 K:

| r (Å) | F–F | F–S | F–Ca | F–Sc | F–Cr | S–S | S–Ca | S–Sc | S–Cr | Ca–Ca | Ca–Sc | Ca–Cr | Sc–Sc | Sc–Cr | Cr–Cr |
| --- | --- | --- | --- | --- | --- | --- | --- | --- | --- | --- | --- | --- | --- | --- | --- |
| 1.55 | 0 | 0.01 | 0 | 0 | 0 | 0 | 0 | 0 | 0 | 0 | 0 | 0 | 0 | 0 | 0 |
| 1.65 | 0 | 0.02 | 0 | 0.02 | 0.34 | 0 | 0 | 0 | 0 | 0 | 0 | 0 | 0 | 0 | 0 |
| 1.75 | 0 | 0.01 | 0 | 0.85 | 4.33 | 0.26 | 0 | 0 | 0 | 0 | 0 | 0 | 0 | 0 | 0 |
| 1.85 | 0 | 0.01 | 0.04 | 4.49 | 10.74 | 4.19 | 0 | 0 | 0 | 0 | 0 | 0 | 0 | 0 | 0 |
| 1.95 | 0 | 0 | 0.58 | 8.06 | 10.10 | 14.31 | 0 | 0 | 0 | 0 | 0 | 0 | 0 | 0 | 0 |
| 2.05 | 0.02 | 0 | 2.28 | 7.59 | 5.45 | 18.88 | 0 | 0 | 0.01 | 0 | 0 | 0 | 0 | 0 | 0 |
| 2.15 | 0.12 | 0 | 4.12 | 4.82 | 2.19 | 12.80 | 0 | 0 | 0.07 | 0 | 0 | 0 | 0 | 0 | 0 |
| 2.25 | 0.41 | 0.01 | 4.57 | 2.51 | 0.97 | 5.86 | 0 | 0 | 0.18 | 0 | 0 | 0 | 0 | 0 | 0 |
| 2.35 | 1.00 | 0.02 | 3.97 | 1.34 | 0.41 | 2.36 | 0 | 0 | 0.25 | 0 | 0 | 0 | 0 | 0 | 0 |
| 2.45 | 1.69 | 0.04 | 2.98 | 0.75 | 0.21 | 0.90 | 0 | 0.01 | 0.35 | 0 | 0 | 0 | 0 | 0 | 0.03 |
| 2.55 | 2.22 | 0.09 | 2.08 | 0.45 | 0.12 | 0.36 | 0.01 | 0.02 | 0.17 | 0 | 0 | 0 | 0 | 0 | 0.06 |
| 2.65 | 2.54 | 0.14 | 1.56 | 0.32 | 0.09 | 0.39 | 0.03 | 0.03 | 0.09 | 0 | 0 | 0 | 0 | 0.01 | 0.16 |
| 2.75 | 2.51 | 0.22 | 1.11 | 0.26 | 0.08 | 0.55 | 0.06 | 0.04 | 0.08 | 0 | 0 | 0.02 | 0 | 0.02 | 0.11 |
| 2.85 | 2.32 | 0.28 | 0.91 | 0.24 | 0.09 | 0.90 | 0.08 | 0.03 | 0.05 | 0.01 | 0 | 0.12 | 0 | 0.11 | 0.30 |
| 2.95 | 2.05 | 0.34 | 0.74 | 0.23 | 0.12 | 1.88 | 0.12 | 0.05 | 0.06 | 0.01 | 0.02 | 0.29 | 0.12 | 0.27 | 0.34 |
| 3.05 | 1.71 | 0.37 | 0.65 | 0.26 | 0.17 | 2.77 | 0.12 | 0.06 | 0.04 | 0.04 | 0.13 | 0.81 | 0.33 | 0.49 | 0.58 |
| 3.15 | 1.44 | 0.43 | 0.62 | 0.31 | 0.25 | 4.43 | 0.14 | 0.08 | 0.06 | 0.13 | 0.37 | 1.54 | 0.64 | 0.83 | 0.88 |
| 3.25 | 1.22 | 0.44 | 0.62 | 0.37 | 0.35 | 5.10 | 0.23 | 0.10 | 0.08 | 0.23 | 0.66 | 2.33 | 1.04 | 1.09 | 0.64 |
| 3.35 | 1.04 | 0.46 | 0.62 | 0.45 | 0.48 | 5.32 | 0.22 | 0.16 | 0.10 | 0.52 | 1.13 | 2.70 | 1.49 | 1.13 | 1.00 |
| 3.45 | 0.97 | 0.42 | 0.63 | 0.52 | 0.66 | 4.65 | 0.21 | 0.17 | 0.13 | 0.88 | 1.78 | 3.06 | 1.60 | 1.39 | 1.59 |
| 3.55 | 0.92 | 0.46 | 0.68 | 0.62 | 0.83 | 3.55 | 0.27 | 0.23 | 0.20 | 1.30 | 2.22 | 3.11 | 1.91 | 1.66 | 2.21 |
| 3.65 | 0.96 | 0.45 | 0.76 | 0.73 | 1.00 | 2.91 | 0.27 | 0.28 | 0.16 | 1.57 | 2.56 | 3.14 | 1.96 | 2.33 | 2.82 |
| 3.75 | 1.05 | 0.47 | 0.79 | 0.85 | 1.10 | 2.50 | 0.30 | 0.34 | 0.24 | 1.90 | 2.59 | 3.23 | 2.33 | 2.68 | 2.72 |
| 3.85 | 1.08 | 0.46 | 0.86 | 0.97 | 1.22 | 2.35 | 0.34 | 0.43 | 0.31 | 2.04 | 2.78 | 3.29 | 2.55 | 2.72 | 2.35 |
| 3.95 | 1.03 | 0.51 | 0.95 | 1.05 | 1.33 | 2.15 | 0.37 | 0.55 | 0.34 | 2.25 | 2.96 | 3.05 | 2.58 | 2.19 | 1.40 |
| 4.05 | 0.97 | 0.49 | 1.03 | 1.15 | 1.38 | 2.10 | 0.42 | 0.58 | 0.38 | 2.24 | 2.76 | 2.74 | 2.17 | 1.47 | 0.92 |
| 4.15 | 0.91 | 0.50 | 1.12 | 1.27 | 1.47 | 2.28 | 0.42 | 0.68 | 0.42 | 2.31 | 2.21 | 2.12 | 1.72 | 1.12 | 0.52 |
| 4.25 | 0.89 | 0.53 | 1.18 | 1.30 | 1.56 | 2.06 | 0.48 | 0.83 | 0.43 | 1.91 | 1.83 | 1.69 | 1.09 | 0.70 | 0.42 |
| 4.35 | 0.90 | 0.56 | 1.28 | 1.39 | 1.58 | 2.28 | 0.54 | 0.74 | 0.45 | 1.79 | 1.30 | 1.28 | 0.76 | 0.56 | 0.25 |
| 4.45 | 0.92 | 0.55 | 1.35 | 1.40 | 1.60 | 2.05 | 0.57 | 0.85 | 0.51 | 1.55 | 1.03 | 1.03 | 0.61 | 0.54 | 0.34 |
| 4.55 | 0.95 | 0.60 | 1.44 | 1.41 | 1.54 | 2.23 | 0.58 | 0.93 | 0.53 | 1.43 | 0.83 | 0.80 | 0.58 | 0.51 | 0.38 |
| 4.65 | 0.99 | 0.59 | 1.48 | 1.42 | 1.46 | 2.12 | 0.63 | 0.83 | 0.54 | 1.19 | 0.64 | 0.69 | 0.53 | 0.56 | 0.38 |
| 4.75 | 1.03 | 0.64 | 1.51 | 1.38 | 1.33 | 2.19 | 0.58 | 0.99 | 0.53 | 1.10 | 0.62 | 0.70 | 0.59 | 0.63 | 0.49 |
| 4.85 | 1.07 | 0.66 | 1.49 | 1.25 | 1.22 | 2.15 | 0.67 | 0.99 | 0.60 | 0.97 | 0.58 | 0.75 | 0.57 | 0.68 | 0.67 |
| 4.95 | 1.11 | 0.68 | 1.45 | 1.18 | 1.13 | 1.93 | 0.64 | 1.00 | 0.54 | 0.96 | 0.59 | 0.70 | 0.69 | 0.87 | 0.87 |
| 5.05 | 1.15 | 0.69 | 1.36 | 1.11 | 1.04 | 1.91 | 0.70 | 0.96 | 0.63 | 0.87 | 0.61 | 0.68 | 0.78 | 0.82 | 1.04 |
| 5.15 | 1.17 | 0.72 | 1.26 | 1.03 | 1.04 | 1.75 | 0.72 | 0.92 | 0.54 | 0.89 | 0.62 | 0.75 | 0.78 | 0.95 | 1.07 |
| 5.25 | 1.18 | 0.74 | 1.21 | 0.98 | 0.98 | 1.75 | 0.74 | 0.98 | 0.59 | 0.87 | 0.67 | 0.73 | 0.88 | 1.15 | 1.24 |
| 5.35 | 1.20 | 0.75 | 1.14 | 0.96 | 1.00 | 1.78 | 0.74 | 0.90 | 0.62 | 0.82 | 0.69 | 0.84 | 0.92 | 1.13 | 1.25 |
| 5.45 | 1.20 | 0.76 | 1.05 | 0.98 | 1.04 | 1.67 | 0.64 | 0.98 | 0.61 | 0.91 | 0.72 | 0.86 | 0.97 | 1.16 | 1.27 |
| 5.55 | 1.17 | 0.78 | 1.03 | 0.97 | 1.04 | 1.65 | 0.73 | 0.88 | 0.62 | 0.88 | 0.73 | 0.95 | 1.05 | 1.23 | 1.37 |
| 5.65 | 1.15 | 0.79 | 1.02 | 1.00 | 1.06 | 1.56 | 0.73 | 0.95 | 0.67 | 0.90 | 0.76 | 0.92 | 1.11 | 1.17 | 1.51 |
| 5.75 | 1.12 | 0.81 | 1.01 | 1.00 | 1.05 | 1.64 | 0.71 | 0.99 | 0.61 | 0.91 | 0.78 | 1.00 | 1.09 | 1.28 | 1.42 |
| 5.85 | 1.10 | 0.83 | 1.01 | 0.99 | 1.04 | 1.52 | 0.73 | 0.98 | 0.65 | 0.99 | 0.83 | 0.97 | 1.14 | 1.20 | 1.39 |
| 5.95 | 1.09 | 0.83 | 0.99 | 0.98 | 1.04 | 1.63 | 0.78 | 1.00 | 0.67 | 0.98 | 0.82 | 1.03 | 1.11 | 1.26 | 1.44 |

At 1620 K:

| r (Å) | F–F | F–S | F–Ca | F–Sc | F–Cr | S–S | S–Ca | S–Sc | S–Cr | Ca–Ca | Ca–Sc | Ca–Cr | Sc–Sc | Sc–Cr | Cr–Cr |
| --- | --- | --- | --- | --- | --- | --- | --- | --- | --- | --- | --- | --- | --- | --- | --- |
| 1.55 | 0 | 0.02 | 0 | 0 | 0 | 0 | 0 | 0 | 0 | 0 | 0 | 0 | 0 | 0 | 0 |
| 1.65 | 0 | 0.03 | 0 | 0.04 | 0.56 | 0 | 0 | 0 | 0 | 0 | 0 | 0 | 0 | 0 | 0 |
| 1.75 | 0 | 0.02 | 0 | 1.04 | 4.78 | 0.51 | 0 | 0 | 0 | 0 | 0 | 0 | 0 | 0 | 0 |
| 1.85 | 0 | 0.01 | 0.08 | 4.73 | 10.43 | 6.20 | 0 | 0 | 0 | 0 | 0 | 0 | 0 | 0 | 0 |
| 1.95 | 0 | 0 | 0.75 | 8.09 | 9.53 | 15.78 | 0 | 0 | 0 | 0 | 0 | 0 | 0 | 0 | 0 |
| 2.05 | 0.03 | 0 | 2.42 | 7.31 | 5.31 | 16.36 | 0 | 0 | 0.01 | 0 | 0 | 0 | 0 | 0 | 0 |
| 2.15 | 0.16 | 0 | 4.07 | 4.83 | 2.50 | 10.75 | 0 | 0 | 0.05 | 0 | 0 | 0 | 0 | 0 | 0 |
| 2.25 | 0.49 | 0.02 | 4.48 | 2.58 | 1.07 | 5.54 | 0 | 0 | 0.04 | 0 | 0 | 0 | 0 | 0 | 0 |
| 2.35 | 1.06 | 0.02 | 3.75 | 1.47 | 0.48 | 2.47 | 0 | 0 | 0.08 | 0 | 0 | 0 | 0 | 0 | 0 |
| 2.45 | 1.68 | 0.05 | 2.85 | 0.83 | 0.32 | 1.12 | 0 | 0 | 0.13 | 0 | 0 | 0 | 0 | 0 | 0 |
| 2.55 | 2.17 | 0.10 | 2.07 | 0.51 | 0.17 | 0.57 | 0 | 0 | 0.05 | 0 | 0 | 0 | 0 | 0.01 | 0.03 |
| 2.65 | 2.46 | 0.15 | 1.52 | 0.39 | 0.13 | 0.61 | 0.02 | 0.02 | 0.10 | 0 | 0 | 0.01 | 0 | 0.01 | 0.07 |
| 2.75 | 2.47 | 0.19 | 1.14 | 0.32 | 0.11 | 0.87 | 0.07 | 0.02 | 0.05 | 0 | 0 | 0.05 | 0 | 0.05 | 0.26 |
| 2.85 | 2.25 | 0.26 | 0.92 | 0.28 | 0.12 | 1.28 | 0.12 | 0.03 | 0.05 | 0.01 | 0 | 0.13 | 0 | 0.11 | 0.37 |
| 2.95 | 1.98 | 0.31 | 0.76 | 0.28 | 0.17 | 2.15 | 0.13 | 0.04 | 0.04 | 0.02 | 0.04 | 0.36 | 0.02 | 0.35 | 0.67 |
| 3.05 | 1.71 | 0.32 | 0.70 | 0.29 | 0.21 | 3.25 | 0.19 | 0.03 | 0.09 | 0.07 | 0.19 | 0.79 | 0.20 | 0.52 | 0.99 |
| 3.15 | 1.47 | 0.35 | 0.65 | 0.34 | 0.30 | 4.26 | 0.22 | 0.05 | 0.05 | 0.15 | 0.43 | 1.37 | 0.58 | 0.99 | 1.26 |
| 3.25 | 1.28 | 0.36 | 0.65 | 0.42 | 0.41 | 4.95 | 0.22 | 0.11 | 0.09 | 0.31 | 0.81 | 1.92 | 1.11 | 1.14 | 1.11 |
| 3.35 | 1.13 | 0.40 | 0.65 | 0.44 | 0.54 | 4.79 | 0.27 | 0.12 | 0.11 | 0.57 | 1.27 | 2.45 | 1.29 | 1.28 | 1.56 |
| 3.45 | 1.03 | 0.40 | 0.67 | 0.57 | 0.61 | 4.27 | 0.26 | 0.16 | 0.09 | 0.98 | 1.85 | 2.83 | 1.56 | 1.28 | 1.39 |
| 3.55 | 0.95 | 0.41 | 0.68 | 0.63 | 0.78 | 3.63 | 0.28 | 0.16 | 0.16 | 1.23 | 2.17 | 3.11 | 2.00 | 1.70 | 2.26 |
| 3.65 | 1.00 | 0.41 | 0.77 | 0.76 | 0.91 | 3.19 | 0.29 | 0.23 | 0.24 | 1.53 | 2.34 | 2.96 | 2.25 | 2.09 | 2.61 |
| 3.75 | 1.06 | 0.42 | 0.81 | 0.92 | 1.06 | 2.64 | 0.33 | 0.28 | 0.25 | 1.91 | 2.73 | 3.11 | 2.66 | 2.54 | 2.61 |
| 3.85 | 1.07 | 0.43 | 0.87 | 0.97 | 1.17 | 2.60 | 0.37 | 0.37 | 0.27 | 2.07 | 2.83 | 3.07 | 2.79 | 2.28 | 1.66 |
| 3.95 | 1.04 | 0.43 | 0.96 | 1.05 | 1.28 | 2.48 | 0.35 | 0.42 | 0.30 | 2.10 | 2.95 | 2.99 | 2.85 | 1.85 | 1.41 |
| 4.05 | 0.98 | 0.45 | 1.03 | 1.14 | 1.40 | 2.42 | 0.42 | 0.52 | 0.39 | 2.04 | 2.69 | 2.68 | 2.60 | 1.41 | 0.86 |
| 4.15 | 0.95 | 0.45 | 1.09 | 1.26 | 1.51 | 2.38 | 0.44 | 0.52 | 0.39 | 2.12 | 2.25 | 2.22 | 1.72 | 0.96 | 0.68 |
| 4.25 | 0.92 | 0.47 | 1.20 | 1.35 | 1.51 | 2.33 | 0.47 | 0.55 | 0.44 | 1.80 | 1.92 | 1.65 | 1.31 | 0.71 | 0.44 |
| 4.35 | 0.93 | 0.49 | 1.27 | 1.39 | 1.54 | 2.49 | 0.51 | 0.56 | 0.44 | 1.70 | 1.43 | 1.26 | 0.97 | 0.54 | 0.38 |
| 4.45 | 0.94 | 0.51 | 1.35 | 1.43 | 1.53 | 2.41 | 0.50 | 0.72 | 0.46 | 1.53 | 1.13 | 1.12 | 0.80 | 0.54 | 0.50 |
| 4.55 | 0.96 | 0.52 | 1.40 | 1.43 | 1.48 | 2.38 | 0.57 | 0.71 | 0.50 | 1.39 | 0.93 | 0.84 | 0.79 | 0.56 | 0.49 |
| 4.65 | 0.99 | 0.54 | 1.44 | 1.45 | 1.42 | 2.44 | 0.57 | 0.73 | 0.56 | 1.17 | 0.80 | 0.76 | 0.64 | 0.59 | 0.62 |
| 4.75 | 1.04 | 0.58 | 1.50 | 1.37 | 1.33 | 2.49 | 0.52 | 0.78 | 0.54 | 1.04 | 0.78 | 0.79 | 0.65 | 0.60 | 0.54 |
| 4.85 | 1.07 | 0.58 | 1.46 | 1.30 | 1.28 | 2.42 | 0.60 | 0.73 | 0.56 | 0.99 | 0.65 | 0.71 | 0.72 | 0.72 | 0.83 |
| 4.95 | 1.11 | 0.61 | 1.41 | 1.20 | 1.14 | 2.46 | 0.58 | 0.78 | 0.61 | 0.96 | 0.69 | 0.75 | 0.66 | 0.81 | 1.00 |
| 5.05 | 1.14 | 0.62 | 1.37 | 1.12 | 1.11 | 2.31 | 0.58 | 0.79 | 0.57 | 0.89 | 0.68 | 0.73 | 0.85 | 0.82 | 1.14 |
| 5.15 | 1.17 | 0.63 | 1.30 | 1.08 | 1.06 | 2.28 | 0.58 | 0.81 | 0.56 | 0.84 | 0.68 | 0.77 | 0.84 | 0.90 | 1.08 |
| 5.25 | 1.20 | 0.66 | 1.22 | 1.04 | 1.03 | 2.13 | 0.61 | 0.83 | 0.58 | 0.79 | 0.70 | 0.81 | 0.75 | 1.00 | 1.12 |
| 5.35 | 1.21 | 0.67 | 1.16 | 1.01 | 1.04 | 2.11 | 0.63 | 0.82 | 0.56 | 0.80 | 0.77 | 0.79 | 0.87 | 1.06 | 1.18 |
| 5.45 | 1.20 | 0.68 | 1.10 | 1.00 | 1.06 | 2.19 | 0.61 | 0.82 | 0.57 | 0.84 | 0.75 | 0.85 | 0.98 | 1.10 | 1.37 |
| 5.55 | 1.18 | 0.70 | 1.08 | 1.05 | 1.05 | 2.06 | 0.65 | 0.85 | 0.61 | 0.88 | 0.83 | 0.95 | 0.84 | 1.19 | 1.35 |
| 5.65 | 1.17 | 0.71 | 1.08 | 1.03 | 1.07 | 2.00 | 0.61 | 0.79 | 0.52 | 0.82 | 0.86 | 0.99 | 0.97 | 1.23 | 1.41 |
| 5.75 | 1.15 | 0.72 | 1.05 | 1.02 | 1.08 | 2.01 | 0.68 | 0.87 | 0.63 | 0.88 | 0.91 | 0.99 | 1.00 | 1.22 | 1.36 |
| 5.85 | 1.14 | 0.74 | 1.03 | 1.00 | 1.04 | 2.00 | 0.65 | 0.84 | 0.60 | 0.88 | 0.95 | 1.01 | 1.01 | 1.25 | 1.39 |
| 5.95 | 1.11 | 0.74 | 1.03 | 1.02 | 1.07 | 1.93 | 0.66 | 0.79 | 0.63 | 1.02 | 0.97 | 1.11 | 1.06 | 1.24 | 1.33 |

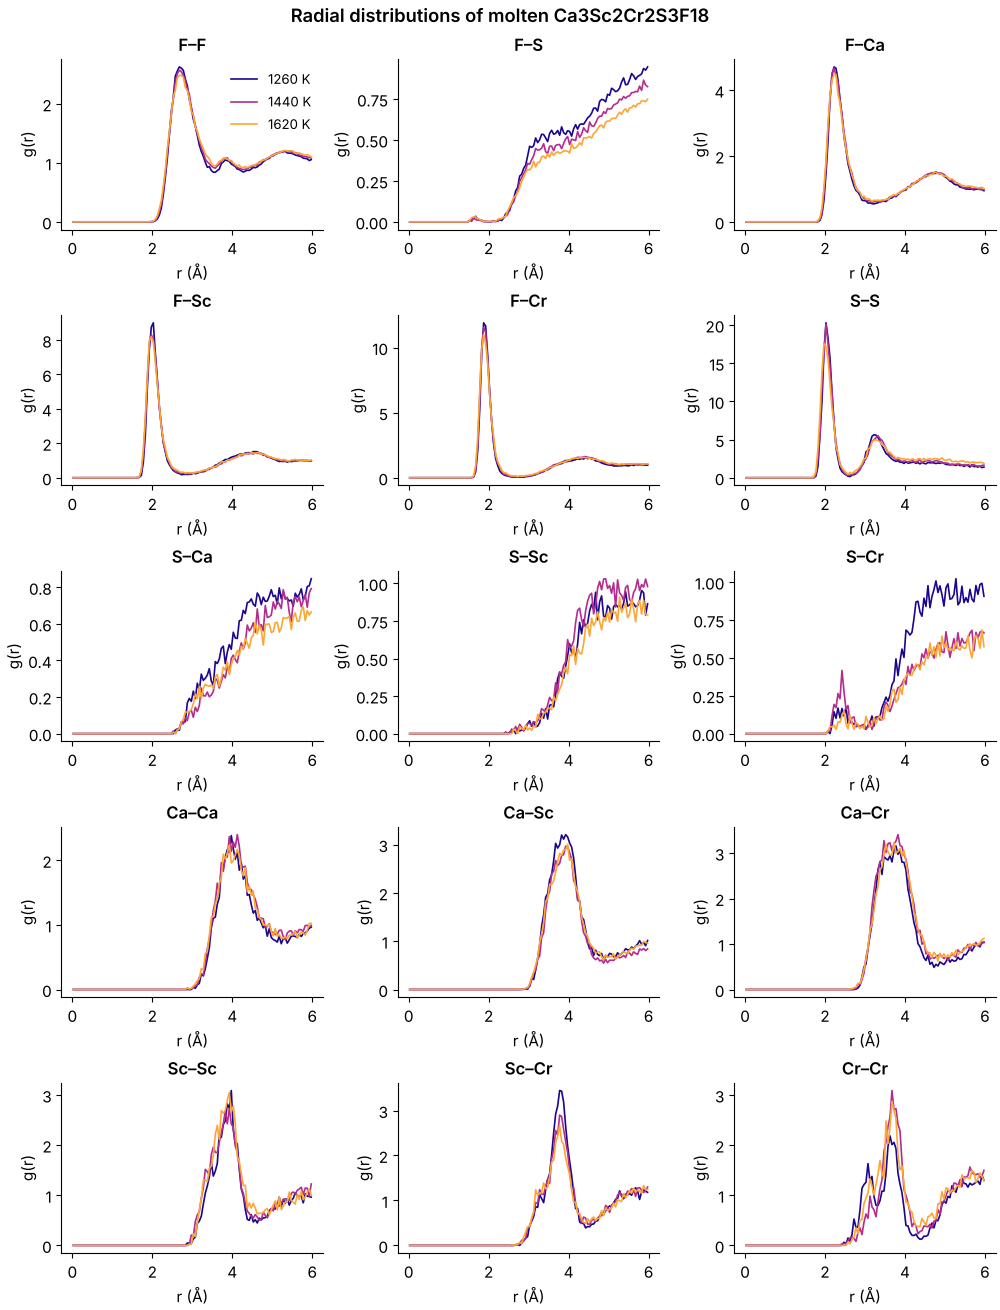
The radial distribution of each pair of elements in molten Ca3Sc2Cr2S3F18, at 1260, 1440 and 1620 K.

The number of neighbours is the integral of 4πr²ρ g(r) out to the minimum after the first peak, on the finer steps. A peak under 0.8 doesn't count, and a pair is left out unless g(r), smoothed, then falls to under 1 and under 0.6 of the peak within the range gathered.

| T (K) | Pair | Peak (Å) | Height | Minimum (Å) | Of the second round the first | Of the first round the second |
| --- | --- | --- | --- | --- | --- | --- |
| 1260 | F–F | 2.68 | 2.6 | 3.60 | 8.31 | 8.31 |
| 1440 | F–F | 2.68 | 2.6 | 4.30 | 12.84 | 12.84 |
| 1620 | F–F | 2.68 | 2.5 | 4.35 | 13.05 | 13.05 |
| 1260 | F–Ca | 2.23 | 4.7 | 3.25 | 1.15 | 6.89 |
| 1440 | F–Ca | 2.23 | 4.7 | 3.20 | 1.12 | 6.72 |
| 1620 | F–Ca | 2.27 | 4.5 | 3.30 | 1.14 | 6.84 |
| 1260 | F–Sc | 2.02 | 9.0 | 2.85 | 0.68 | 6.13 |
| 1440 | F–Sc | 1.98 | 8.3 | 2.95 | 0.67 | 6.06 |
| 1620 | F–Sc | 1.98 | 8.2 | 2.95 | 0.67 | 6.07 |
| 1260 | F–Cr | 1.88 | 11.9 | 2.80 | 0.66 | 5.90 |
| 1440 | F–Cr | 1.88 | 11.5 | 2.75 | 0.65 | 5.83 |
| 1620 | F–Cr | 1.88 | 11.0 | 2.75 | 0.64 | 5.76 |
| 1260 | S–S | 2.02 | 20.3 | 2.65 | 1.93 | 1.93 |
| 1440 | S–S | 2.02 | 20.1 | 2.65 | 1.90 | 1.90 |
| 1620 | S–S | 1.98 | 17.6 | 2.65 | 1.83 | 1.83 |
| 1260 | Ca–Ca | 3.98 | 2.4 | 5.15 | 3.42 | 3.42 |
| 1440 | Ca–Ca | 4.12 | 2.4 | 5.35 | 3.90 | 3.90 |
| 1620 | Ca–Ca | 3.93 | 2.2 | 5.30 | 3.62 | 3.62 |
| 1260 | Ca–Sc | 3.93 | 3.2 | 4.90 | 2.56 | 3.84 |
| 1440 | Ca–Sc | 3.93 | 3.0 | 4.90 | 2.21 | 3.31 |
| 1620 | Ca–Sc | 3.98 | 3.0 | 4.95 | 2.29 | 3.44 |
| 1260 | Ca–Cr | 3.78 | 3.2 | 4.75 | 2.44 | 3.66 |
| 1440 | Ca–Cr | 3.83 | 3.4 | 5.05 | 2.88 | 4.32 |
| 1620 | Ca–Cr | 3.73 | 3.2 | 4.85 | 2.57 | 3.85 |
| 1260 | Sc–Sc | 3.98 | 3.1 | 4.65 | 1.68 | 1.68 |
| 1440 | Sc–Sc | 3.93 | 2.7 | 4.70 | 1.73 | 1.73 |
| 1620 | Sc–Sc | 3.93 | 3.0 | 4.75 | 1.90 | 1.90 |
| 1260 | Sc–Cr | 3.78 | 3.4 | 4.50 | 1.63 | 1.63 |
| 1440 | Sc–Cr | 3.78 | 2.9 | 4.55 | 1.48 | 1.48 |
| 1620 | Sc–Cr | 3.78 | 2.7 | 4.45 | 1.32 | 1.32 |
| 1440 | Cr–Cr | 3.68 | 3.1 | 4.40 | 1.25 | 1.25 |
| 1620 | Cr–Cr | 3.68 | 2.9 | 4.35 | 1.25 | 1.25 |

The same integral, out to about a covalent bond's length, shows bonds between elements that were given negative nominal charges, which those charges don't allow for. The crystal's are counted for as many atoms.

| T (K) | Pair | Within (Å) | Bonds in the box |
| --- | --- | --- | --- |
| crystal at rest | S–S | 2.40 | 48.0 |
| 1260 | S–S | 2.40 | 45.3 |
| 1440 | S–S | 2.40 | 44.1 |
| 1620 | S–S | 2.40 | 41.7 |

## Diffusion

The mean squared displacement of F, in Å²:

| Time (ps) | 1260 K | 1440 K | 1620 K |
| --- | --- | --- | --- |
| 0.1 | 0.45 | 0.53 | 0.61 |
| 0.2 | 0.71 | 0.89 | 1.06 |
| 0.3 | 0.89 | 1.16 | 1.42 |
| 0.4 | 1.03 | 1.38 | 1.74 |
| 0.7 | 1.32 | 1.91 | 2.55 |
| 1.2 | 1.71 | 2.66 | 3.73 |
| 1.9 | 2.22 | 3.65 | 5.29 |
| 3.1 | 3.01 | 5.23 | 7.80 |
| 5.0 | 4.19 | 7.62 | 11.59 |
| 7.5 | 5.59 | 10.62 | 16.20 |
| 10.0 | 6.94 | 13.58 | 20.54 |
| 12.5 | 8.24 | 16.57 | 24.43 |
| 15.0 | 9.55 | 19.29 | 28.32 |
| 17.5 | 11.07 | 22.09 | 31.99 |
| 20.0 | 12.62 | 24.72 | 35.40 |

The mean squared displacement of S, in Å²:

| Time (ps) | 1260 K | 1440 K | 1620 K |
| --- | --- | --- | --- |
| 0.1 | 0.45 | 0.53 | 0.63 |
| 0.2 | 1.18 | 1.37 | 1.74 |
| 0.3 | 1.96 | 2.29 | 2.98 |
| 0.4 | 2.65 | 3.17 | 4.18 |
| 0.7 | 4.16 | 5.33 | 7.26 |
| 1.2 | 5.63 | 7.75 | 11.08 |
| 1.9 | 7.06 | 10.08 | 15.08 |
| 3.1 | 8.83 | 13.17 | 20.24 |
| 5.0 | 10.27 | 16.61 | 25.96 |
| 7.5 | 12.02 | 20.50 | 33.02 |
| 10.0 | 13.64 | 24.54 | 40.25 |
| 12.5 | 14.99 | 28.23 | 46.98 |
| 15.0 | 15.71 | 32.06 | 51.04 |
| 17.5 | 15.93 | 33.99 | 58.45 |
| 20.0 | 17.74 | 35.78 | 63.91 |

The mean squared displacement of Ca, in Å²:

| Time (ps) | 1260 K | 1440 K | 1620 K |
| --- | --- | --- | --- |
| 0.1 | 0.33 | 0.38 | 0.44 |
| 0.2 | 0.58 | 0.69 | 0.82 |
| 0.3 | 0.74 | 0.93 | 1.13 |
| 0.4 | 0.86 | 1.12 | 1.39 |
| 0.7 | 1.11 | 1.56 | 2.04 |
| 1.2 | 1.42 | 2.13 | 2.95 |
| 1.9 | 1.80 | 2.88 | 4.21 |
| 3.1 | 2.40 | 4.03 | 6.44 |
| 5.0 | 3.39 | 5.69 | 10.04 |
| 7.5 | 4.58 | 7.85 | 14.84 |
| 10.0 | 5.76 | 9.79 | 19.66 |
| 12.5 | 6.99 | 11.92 | 23.98 |
| 15.0 | 8.24 | 14.00 | 27.53 |
| 17.5 | 9.81 | 16.51 | 32.22 |
| 20.0 | 10.94 | 18.48 | 35.81 |

The mean squared displacement of Sc, in Å²:

| Time (ps) | 1260 K | 1440 K | 1620 K |
| --- | --- | --- | --- |
| 0.1 | 0.20 | 0.24 | 0.27 |
| 0.2 | 0.37 | 0.47 | 0.55 |
| 0.3 | 0.49 | 0.66 | 0.78 |
| 0.4 | 0.57 | 0.81 | 0.98 |
| 0.7 | 0.75 | 1.14 | 1.50 |
| 1.2 | 0.97 | 1.58 | 2.24 |
| 1.9 | 1.24 | 2.19 | 3.27 |
| 3.1 | 1.71 | 3.20 | 5.02 |
| 5.0 | 2.42 | 4.73 | 7.75 |
| 7.5 | 3.21 | 6.83 | 11.42 |
| 10.0 | 4.08 | 8.68 | 14.86 |
| 12.5 | 4.91 | 10.25 | 18.00 |
| 15.0 | 5.95 | 12.23 | 21.05 |
| 17.5 | 7.18 | 13.75 | 23.87 |
| 20.0 | 8.54 | 15.58 | 26.02 |

The mean squared displacement of Cr, in Å²:

| Time (ps) | 1260 K | 1440 K | 1620 K |
| --- | --- | --- | --- |
| 0.1 | 0.16 | 0.19 | 0.23 |
| 0.2 | 0.31 | 0.38 | 0.47 |
| 0.3 | 0.42 | 0.53 | 0.68 |
| 0.4 | 0.49 | 0.65 | 0.85 |
| 0.7 | 0.62 | 0.91 | 1.24 |
| 1.2 | 0.77 | 1.25 | 1.80 |
| 1.9 | 0.96 | 1.73 | 2.58 |
| 3.1 | 1.26 | 2.50 | 3.85 |
| 5.0 | 1.74 | 3.62 | 5.76 |
| 7.5 | 2.29 | 5.07 | 8.06 |
| 10.0 | 2.82 | 6.62 | 9.99 |
| 12.5 | 3.31 | 8.30 | 11.63 |
| 15.0 | 3.96 | 9.91 | 13.33 |
| 17.5 | 4.50 | 11.45 | 14.52 |
| 20.0 | 5.14 | 13.49 | 16.19 |

D is a sixth of the slope between a tenth and four tenths of the run, with an error from resampling the atoms. The table has it in 10⁻⁵ cm²/s, which is a tenth of an Å²/ps.

| Element | 1260 K | 1440 K | 1620 K |
| --- | --- | --- | --- |
| F | 0.92 ± 0.04 | 1.90 ± 0.08 | 2.64 ± 0.11 |
| S | 0.77 ± 0.10 | 2.19 ± 0.25 | 4.18 ± 0.45 |
| Ca | 0.85 ± 0.10 | 1.43 ± 0.15 | 2.86 ± 0.36 |
| Sc | 0.67 ± 0.11 | 1.19 ± 0.16 | 2.04 ± 0.23 |
| Cr | 0.37 ± 0.04 | 1.09 ± 0.13 | 1.13 ± 0.12 |

## Viscosity

The viscosity is V/kT times the integral of a shear stress's correlation with itself. Five independent shear stresses were followed, each in two halves of the run, and the error is the standard error of those ten. The table has the integral in mPa s against its upper limit.

| Limit (ps) | 1260 K | 1440 K | 1620 K |
| --- | --- | --- | --- |
| 0.2 | 1.86 ± 0.09 | 1.49 ± 0.12 | 1.28 ± 0.07 |
| 0.4 | 2.79 ± 0.18 | 2.01 ± 0.24 | 1.64 ± 0.11 |
| 0.6 | 3.43 ± 0.24 | 2.27 ± 0.31 | 1.93 ± 0.14 |
| 0.8 | 4.02 ± 0.31 | 2.46 ± 0.39 | 2.14 ± 0.18 |
| 1.0 | 4.61 ± 0.38 | 2.54 ± 0.44 | 2.23 ± 0.21 |
| 1.2 | 5.10 ± 0.43 | 2.73 ± 0.49 | 2.33 ± 0.27 |
| 1.4 | 5.48 ± 0.51 | 2.88 ± 0.51 | 2.40 ± 0.31 |
| 1.6 | 5.87 ± 0.59 | 2.85 ± 0.52 | 2.43 ± 0.33 |
| 1.8 | 6.13 ± 0.67 | 2.84 ± 0.53 | 2.35 ± 0.35 |
| 2.0 | 6.35 ± 0.81 | 2.80 ± 0.52 | 2.35 ± 0.39 |
| 2.2 | 6.54 ± 0.90 | 2.68 ± 0.51 | 2.41 ± 0.41 |
| 2.4 | 6.72 ± 1.00 | 2.64 ± 0.50 | 2.50 ± 0.44 |
| 2.6 | 6.87 ± 1.06 | 2.60 ± 0.57 | 2.57 ± 0.46 |
| 2.8 | 7.08 ± 1.19 | 2.62 ± 0.64 | 2.65 ± 0.48 |
| 3.0 | 7.30 ± 1.28 | 2.56 ± 0.74 | 2.76 ± 0.53 |
| 3.2 | 7.44 ± 1.39 | 2.46 ± 0.78 | 2.85 ± 0.57 |
| 3.4 | 7.77 ± 1.52 | 2.36 ± 0.83 | 2.81 ± 0.61 |
| 3.6 | 7.91 ± 1.64 | 2.32 ± 0.90 | 2.83 ± 0.63 |
| 3.8 | 8.08 ± 1.70 | 2.22 ± 0.98 | 2.89 ± 0.66 |
| 4.0 | 8.27 ± 1.77 | 2.24 ± 1.02 | 2.94 ± 0.68 |

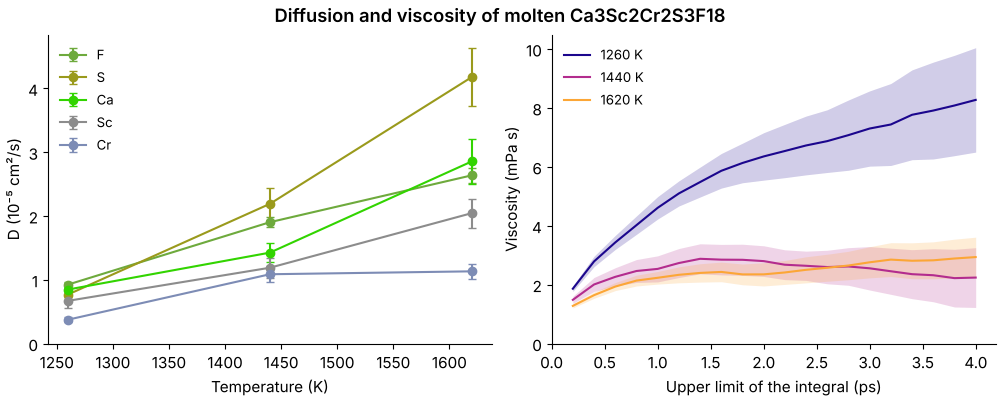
Each element's diffusion coefficient in molten Ca3Sc2Cr2S3F18 against temperature (left), and the Green–Kubo integral of its shear stress with its standard error (right). Its noise grows with the limit, so a viscosity is read from the first stretch that rises by under 15%, if there is one, and leaves out any later drift.

Noise grows with the limit, so the value taken is the mean over the first stretch, from 0.6, 1, 1.4 or 2 ps to twice that, in which the integral rises by under 15%. Half that stretch's change is added to its error in quadrature. Failing such a stretch the last is used, and gives only a lower limit if the rise is larger than the error. At 1260 K it is over 7.30 ± 1.61 mPa s, from 2 to 4 ps. At 1440 K it is 2.77 ± 0.52 mPa s, from 1 to 2 ps. At 1620 K it is 2.35 ± 0.32 mPa s, from 1 to 2 ps.

In the runs of the melt the potential warned, for 27% of the configurations, that its answers are less reliable.
